# Thermal conductivity of the lattice: K3CrB2O6, polymorph S2

The DFT runs are in VASP (r²SCAN+rVV10).

The nominal charges in K3CrB2O6 are K +1, Cr +3, B +3 and O -2.

The phonons here are calculated in the learned interatomic potential that was used for the structure search.

Phonons carry heat in two ways. Each mode travels as a particle until it is scattered, which gives κ = Σ c·v·v·τ/V from its heat capacity c, group velocity v and lifetime τ. Where branches lie closer together than their widths, heat also passes between them like a wave. That second part, the coherence, comes from the terms of the Green–Kubo formula that join two different branches at one wave vector, each weighted by a Lorentzian of their difference in frequency with the sum of their widths. It is negligible in simple crystals, but its share grows with temperature, and it can dominate in large or soft cells. Both need the modes' widths, and so the cubic part of the energy.

## Polymorph S2

The structure (24 atoms in the primitive cell) is at rest in the potential, and its harmonic constants come from a supercell of 2856 atoms.

### How anharmonic it is

Six supercells were drawn at each temperature from the harmonic phonons' own distribution of displacements, with zero-point motion and without modes under 0.3 THz. The measure is the rms of the force that the harmonic constants miss, over the rms of the whole force. The test's supercell is smaller than the phonons', and has harmonic constants of its own. Perturbation theory is taken here to be rough where that passes 0.4.

| T (K) | All atoms | B | O | K | Cr |
| --- | --- | --- | --- | --- | --- |
| 100 | 0.203 | 0.193 | 0.216 | 0.188 | 0.165 |
| 300 | 0.235 | 0.215 | 0.248 | 0.317 | 0.210 |
| 600 | 0.305 | 0.245 | 0.325 | 0.442 | 0.292 |

### Third-order force constants

Each atom of the primitive cell was moved by ±0.03 Å along each axis, together with each atom within 5.52 Å of it, in a supercell of 96 atoms. That took 45,072 supercells. From the force F on a third atom, Φ = −[F(+,+) − F(+,−) − F(−,+) + F(−,−)]/(4h²), where h is the step. The constants were kept for the 38,244 ordered sets of three atoms, the first in the primitive cell, that all lie within that range of one another. They should not depend on the order of the three, and averaging over the orders changed them by 0.33%. They should also sum to zero over any one atom, since moving the whole crystal costs nothing. The cut-off breaks that rule slightly, and restoring it changed them by 0.34%.

### Widths

A mode decays into two others, or merges with one, at a rate given by the golden rule, and its width is that rate over 2π. The sum runs over a mesh of 224 wave vectors, of which 86 are distinct, with tetrahedra for the conservation of energy. Natural isotopes add a width that doesn't depend on temperature. Widths here are full widths in THz, and a lifetime is τ = 1/(2π × width). These are the optical modes at Γ. The rule fails for a mode that is wider than its frequency, and overstates the isotopes' width in a flat branch. No separate long-range electric term is added to the phonons, so the splitting of longitudinal from transverse optical modes is missing at Γ and rough near it.

| Mode | THz | Width at 100 K | 300 K | 600 K | From isotopes | Lifetime at 300 K (ps) |
| --- | --- | --- | --- | --- | --- | --- |
| 4 | 1.62 | 0.0211 | 0.0826 | 0.1705 | 0.0001 | 1.92 |
| 5 | 2.00 | 0.0320 | 0.1208 | 0.2485 | 0.0001 | 1.32 |
| 6 | 2.45 | 0.0447 | 0.1640 | 0.3356 | 0.0003 | 0.968 |
| 7 | 2.88 | 0.0210 | 0.0829 | 0.1720 | 0.0003 | 1.91 |
| 8 | 3.04 | 0.0409 | 0.1590 | 0.3301 | 0.0002 | 1.000 |
| 9 | 3.09 | 0.0348 | 0.1321 | 0.2722 | 0.0003 | 1.20 |
| 10 | 3.29 | 0.0449 | 0.1658 | 0.3407 | 0.0005 | 0.957 |
| 11 | 3.84 | 0.0438 | 0.1556 | 0.3194 | 0.0010 | 1.02 |
| 12 | 3.99 | 0.0672 | 0.2105 | 0.4252 | 0.0010 | 0.753 |
| 13 | 4.27 | 0.0546 | 0.1826 | 0.3731 | 0.0010 | 0.867 |
| 14 | 4.30 | 0.0632 | 0.2147 | 0.4378 | 0.0010 | 0.738 |
| 15 | 4.43 | 0.0287 | 0.1004 | 0.2061 | 0.0014 | 1.56 |
| 16 | 4.62 | 0.0426 | 0.1562 | 0.3220 | 0.0013 | 1.01 |
| 17 | 4.71 | 0.0404 | 0.1354 | 0.2763 | 0.0013 | 1.16 |
| 18 | 4.77 | 0.0465 | 0.1569 | 0.3198 | 0.0020 | 1.00 |
| 19 | 5.15 | 0.0320 | 0.1059 | 0.2161 | 0.0008 | 1.49 |
| 20 | 5.39 | 0.0675 | 0.2100 | 0.4239 | 0.0003 | 0.757 |
| 21 | 5.49 | 0.0383 | 0.1220 | 0.2473 | 0.0030 | 1.27 |
| 22 | 5.58 | 0.0664 | 0.2094 | 0.4238 | 0.0028 | 0.750 |
| 23 | 5.76 | 0.0465 | 0.1479 | 0.3000 | 0.0013 | 1.07 |
| 24 | 6.03 | 0.0756 | 0.2358 | 0.4768 | 0.0018 | 0.670 |
| 25 | 6.21 | 0.0957 | 0.2874 | 0.5788 | 0.0011 | 0.552 |
| 26 | 6.25 | 0.0593 | 0.1863 | 0.3791 | 0.0011 | 0.849 |
| 27 | 6.42 | 0.0956 | 0.3008 | 0.6085 | 0.0009 | 0.527 |
| 28 | 6.75 | 0.0566 | 0.1771 | 0.3597 | 0.0006 | 0.896 |
| 29 | 7.45 | 0.0954 | 0.2742 | 0.5556 | 0.0011 | 0.578 |
| 30 | 7.63 | 0.1023 | 0.2923 | 0.5899 | 0.0000 | 0.545 |
| 31 | 7.77 | 0.0747 | 0.2159 | 0.4376 | 0.0001 | 0.737 |
| 32 | 8.15 | 0.1087 | 0.2915 | 0.5796 | 0.0000 | 0.546 |
| 33 | 8.49 | 0.0822 | 0.2428 | 0.4955 | 0.0017 | 0.651 |
| 34 | 8.52 | 0.1073 | 0.2951 | 0.5910 | 0.0025 | 0.535 |
| 35 | 8.78 | 0.0904 | 0.2651 | 0.5461 | 0.0024 | 0.595 |
| 36 | 9.47 | 0.0824 | 0.2514 | 0.5259 | 0.0007 | 0.631 |
| 37 | 9.51 | 0.1023 | 0.3620 | 0.7794 | 0.0019 | 0.437 |
| 38 | 9.82 | 0.0903 | 0.2560 | 0.5206 | 0.0014 | 0.618 |
| 39 | 10.29 | 0.1055 | 0.2995 | 0.6201 | 0.0067 | 0.520 |
| 40 | 10.47 | 0.1166 | 0.3317 | 0.6856 | 0.0038 | 0.474 |
| 41 | 10.75 | 0.0812 | 0.2249 | 0.4638 | 0.0052 | 0.692 |
| 42 | 11.31 | 0.0789 | 0.2278 | 0.4621 | 0.0008 | 0.696 |
| 43 | 11.78 | 0.0989 | 0.2615 | 0.5335 | 0.0026 | 0.603 |
| 44 | 12.09 | 0.0800 | 0.2120 | 0.4256 | 0.0090 | 0.720 |
| 45 | 12.48 | 0.0671 | 0.1792 | 0.3643 | 0.0067 | 0.856 |
| 46 | 12.82 | 0.0616 | 0.1579 | 0.3188 | 0.0104 | 0.946 |
| 47 | 13.10 | 0.0618 | 0.1463 | 0.2901 | 0.0033 | 1.06 |
| 48 | 13.22 | 0.0941 | 0.2356 | 0.4752 | 0.0033 | 0.666 |
| 49 | 16.86 | 0.0937 | 0.1880 | 0.3581 | 0.0000 | 0.846 |
| 50 | 16.97 | 0.0826 | 0.1692 | 0.3254 | 0.0238 | 0.825 |
| 51 | 16.99 | 0.1445 | 0.2735 | 0.5158 | 0.0226 | 0.537 |
| 52 | 17.06 | 0.0973 | 0.2040 | 0.3949 | 0.0390 | 0.655 |
| 53 | 19.85 | 0.2206 | 0.3558 | 0.6385 | 0.0177 | 0.426 |
| 54 | 20.25 | 0.2590 | 0.4068 | 0.7229 | 0.0003 | 0.391 |
| 55 | 20.39 | 0.1885 | 0.3036 | 0.5444 | 0.0000 | 0.524 |
| 56 | 21.00 | 0.1919 | 0.2982 | 0.5276 | 0.0000 | 0.534 |
| 57 | 22.09 | 0.0201 | 0.0366 | 0.0681 | 0.7166 | 0.211 |
| 58 | 22.53 | 0.0527 | 0.0801 | 0.1401 | 0.4842 | 0.282 |
| 59 | 23.10 | 0.0185 | 0.0330 | 0.0617 | 1.7836 | 0.0876 |
| 60 | 23.46 | 0.0179 | 0.0295 | 0.0531 | 2.4868 | 0.0632 |
| 61 | 27.59 | 0.0211 | 0.0511 | 0.1193 | 0.0000 | 3.11 |
| 62 | 27.70 | 0.0328 | 0.0757 | 0.1720 | 0.0617 | 1.16 |
| 63 | 27.80 | 0.0373 | 0.0632 | 0.1244 | 0.0682 | 1.21 |
| 64 | 27.83 | 0.0568 | 0.0974 | 0.1971 | 0.0942 | 0.831 |
| 65 | 35.01 | 0.0359 | 0.0903 | 0.1864 | the rule fails | none |
| 66 | 35.16 | 0.0671 | 0.1476 | 0.2936 | 2.1386 | 0.0696 |
| 67 | 35.53 | 0.0293 | 0.0994 | 0.2158 | 2.3039 | 0.0662 |
| 68 | 35.68 | 0.1036 | 0.1869 | 0.3431 | 1.2330 | 0.112 |
| 69 | 39.29 | 0.1014 | 0.1968 | 0.3566 | the rule fails | none |
| 70 | 39.39 | 0.1425 | 0.2611 | 0.4649 | the rule fails | none |
| 71 | 39.44 | 0.1751 | 0.2828 | 0.4811 | 4.3360 | 0.0345 |
| 72 | 42.53 | 0.0757 | 0.1284 | 0.2199 | 0.0408 | 0.941 |

Over the whole mesh at 300 K, with the branches numbered by frequency and the means weighted by heat capacity:

| Branch | Mean THz | Heat capacity (kJ/(m³ K)) | Mean speed (km/s) | Mean width (THz) | Particle conductivity (mW/(m K)) |
| --- | --- | --- | --- | --- | --- |
| 1 | 1.48 | 42.7 | 1.267 | 0.0913 | 132.4 |
| 2 | 1.71 | 42.6 | 1.263 | 0.0924 | 169.7 |
| 3 | 2.09 | 42.5 | 1.266 | 0.0939 | 116.1 |
| 4 | 2.28 | 42.6 | 0.984 | 0.0976 | 29.5 |
| 5 | 2.55 | 42.5 | 1.203 | 0.0970 | 63.1 |
| 6 | 2.74 | 42.4 | 0.910 | 0.1005 | 25.2 |
| 7 | 3.01 | 42.3 | 0.970 | 0.1037 | 26.0 |
| 8 | 3.20 | 42.2 | 0.895 | 0.1225 | 21.2 |
| 9 | 3.42 | 42.0 | 0.829 | 0.1428 | 14.1 |
| 10 | 3.61 | 41.9 | 0.713 | 0.1536 | 10.3 |
| 11 | 3.80 | 41.8 | 0.612 | 0.1622 | 7.7 |
| 12 | 3.95 | 41.7 | 0.529 | 0.1659 | 5.5 |
| 13 | 4.12 | 41.6 | 0.592 | 0.1469 | 7.9 |
| 14 | 4.26 | 41.5 | 0.571 | 0.1486 | 6.1 |
| 15 | 4.41 | 41.3 | 0.496 | 0.1459 | 5.1 |
| 16 | 4.59 | 41.2 | 0.576 | 0.1414 | 6.6 |
| 17 | 4.74 | 41.1 | 0.574 | 0.1385 | 7.1 |
| 18 | 4.88 | 41.0 | 0.572 | 0.1435 | 6.2 |
| 19 | 5.08 | 40.8 | 0.559 | 0.1427 | 6.0 |
| 20 | 5.25 | 40.6 | 0.548 | 0.1571 | 5.5 |
| 21 | 5.49 | 40.4 | 0.581 | 0.1575 | 5.7 |
| 22 | 5.62 | 40.3 | 0.465 | 0.1723 | 3.5 |
| 23 | 5.78 | 40.1 | 0.545 | 0.1860 | 4.4 |
| 24 | 5.96 | 40.0 | 0.534 | 0.2177 | 4.2 |
| 25 | 6.10 | 39.8 | 0.425 | 0.2361 | 2.0 |
| 26 | 6.26 | 39.7 | 0.516 | 0.2363 | 3.1 |
| 27 | 6.45 | 39.5 | 0.566 | 0.2372 | 3.8 |
| 28 | 6.60 | 39.3 | 0.475 | 0.2399 | 2.5 |
| 29 | 7.20 | 38.6 | 0.550 | 0.2660 | 3.2 |
| 30 | 7.47 | 38.3 | 0.287 | 0.2916 | 0.7 |
| 31 | 7.85 | 37.8 | 0.259 | 0.2916 | 0.6 |
| 32 | 7.99 | 37.7 | 0.332 | 0.3018 | 0.9 |
| 33 | 8.50 | 37.0 | 0.320 | 0.2880 | 0.9 |
| 34 | 8.77 | 36.7 | 0.517 | 0.2593 | 2.4 |
| 35 | 8.98 | 36.4 | 0.341 | 0.2275 | 1.2 |
| 36 | 9.32 | 35.9 | 0.517 | 0.2430 | 2.8 |
| 37 | 9.61 | 35.5 | 0.545 | 0.2921 | 2.5 |
| 38 | 9.86 | 35.2 | 0.595 | 0.2953 | 2.8 |
| 39 | 10.31 | 34.5 | 0.213 | 0.2919 | 0.3 |
| 40 | 10.46 | 34.3 | 0.323 | 0.3049 | 0.8 |
| 41 | 10.75 | 33.9 | 0.445 | 0.2454 | 2.0 |
| 42 | 11.18 | 33.2 | 1.157 | 0.2623 | 11.0 |
| 43 | 11.77 | 32.3 | 0.450 | 0.1969 | 2.2 |
| 44 | 12.01 | 32.0 | 0.411 | 0.2221 | 1.5 |
| 45 | 12.66 | 31.0 | 0.754 | 0.1994 | 6.6 |
| 46 | 12.80 | 30.7 | 0.711 | 0.2081 | 5.5 |
| 47 | 13.54 | 29.6 | 1.521 | 0.2211 | 21.8 |
| 48 | 13.82 | 29.1 | 1.571 | 0.2507 | 21.1 |
| 49 | 16.94 | 24.2 | 0.141 | 0.1950 | 0.2 |
| 50 | 17.01 | 24.0 | 0.180 | 0.2225 | 0.2 |
| 51 | 17.06 | 24.0 | 0.139 | 0.2294 | 0.1 |
| 52 | 17.09 | 23.9 | 0.129 | 0.2745 | 0.1 |
| 53 | 19.88 | 19.7 | 0.320 | 0.3208 | 0.4 |
| 54 | 20.04 | 19.5 | 0.372 | 0.3171 | 0.5 |
| 55 | 20.54 | 18.8 | 0.331 | 0.3339 | 0.4 |
| 56 | 20.78 | 18.4 | 0.370 | 0.3685 | 0.4 |
| 57 | 22.35 | 16.3 | 0.776 | 0.6347 | 1.3 |
| 58 | 22.75 | 15.8 | 0.749 | 0.5870 | 1.1 |
| 59 | 23.02 | 15.5 | 0.512 | 0.9411 | 0.4 |
| 60 | 23.36 | 15.1 | 0.484 | 1.2982 | 0.3 |
| 61 | 27.64 | 10.4 | 0.107 | 0.1403 | 0.1 |
| 62 | 27.72 | 10.3 | 0.116 | 0.1307 | 0.1 |
| 63 | 27.78 | 10.2 | 0.058 | 0.1969 | 0.0 |
| 64 | 27.82 | 10.2 | 0.093 | 0.1597 | 0.0 |
| 65 | 35.10 | 5.0 | 0.314 | the rule fails | 0.0 |
| 66 | 35.43 | 4.8 | 0.780 | 1.4400 | 0.1 |
| 67 | 35.69 | 4.7 | 0.837 | 1.3392 | 0.2 |
| 68 | 36.29 | 4.4 | 1.595 | 0.6587 | 1.1 |
| 69 | 39.35 | 3.2 | 0.304 | the rule fails | 0.0 |
| 70 | 39.47 | 3.1 | 0.216 | the rule fails | 0.0 |
| 71 | 40.68 | 2.7 | 2.511 | 0.6867 | 1.9 |
| 72 | 41.77 | 2.4 | 1.427 | 0.7763 | 0.5 |

The heat capacity comes to 2.15 MJ/(m³ K), and the last column to 0.801 W/(m K). The mean mode moves at 0.62 km/s and has a width of 0.24 THz, against a mean spacing between branches of 42.56/72 = 0.59 THz. Weighted by the particle conductivity, the median speed is 2.12 km/s, the median lifetime 2.2 ps and the median mean free path 4.2 nm.

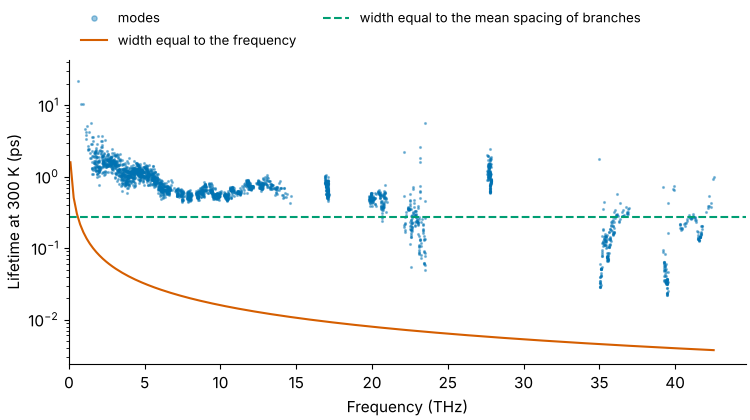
The lifetimes at 300 K of 2,500 modes of S2, picked at random from the mesh's distinct wave vectors. Modes below the dashed line overlap their neighbours, as do some above it where branches crowd. Below the solid line a mode would hardly oscillate, and none of those drawn lies there. The short lifetimes in flat branches from 35.0 THz up are probably artefacts of the rule for isotopes, which fails there.

### The conductivity

Conductivities are in W/(m K). x, y and z are the Cartesian axes in which the conventional cell's unit vectors are a = (1.000, 0.000, 0.013), b = (0.000, 1.000, 0.000), c = (−0.431, 0.000, 0.902).

| T (K) | xx | yy | zz | yz | xz | xy | Mean as particles | Mean between branches | Mean in total | Width ÷ frequency, capped at 100%, mean by heat capacity |
| --- | --- | --- | --- | --- | --- | --- | --- | --- | --- | --- |
| 50 | 8.032 | 4.646 | 7.043 | 0.000 | 0.247 | 0.000 | 6.526 | 0.048 | 6.574 | 0.4% |
| 100 | 3.068 | 2.063 | 2.794 | 0.000 | 0.153 | 0.000 | 2.469 | 0.173 | 2.642 | 1.1% |
| 150 | 2.004 | 1.627 | 1.886 | 0.000 | 0.117 | 0.000 | 1.571 | 0.268 | 1.839 | 1.6% |
| 200 | 1.561 | 1.472 | 1.508 | 0.000 | 0.098 | 0.000 | 1.177 | 0.337 | 1.514 | 2.1% |
| 300 | 1.172 | 1.339 | 1.174 | 0.000 | 0.079 | 0.000 | 0.801 | 0.427 | 1.228 | 3.0% |
| 400 | 1.001 | 1.278 | 1.025 | 0.000 | 0.069 | 0.000 | 0.615 | 0.486 | 1.102 | 3.8% |
| 500 | 0.908 | 1.245 | 0.943 | 0.000 | 0.064 | 0.000 | 0.505 | 0.528 | 1.032 | 4.5% |
| 600 | 0.851 | 1.223 | 0.892 | 0.000 | 0.060 | 0.000 | 0.430 | 0.558 | 0.989 | 5.3% |
| 750 | 0.796 | 1.201 | 0.843 | 0.000 | 0.057 | 0.000 | 0.354 | 0.592 | 0.947 | 6.5% |
| 900 | 0.761 | 1.185 | 0.810 | 0.000 | 0.055 | 0.000 | 0.302 | 0.616 | 0.919 | 7.6% |

At 300 K the principal values are 1.09, 1.25 and 1.34, and the terms between branches give 35% of the mean. From 300 to 600 K the mean goes as T to the power −0.31, where particles with a classical heat capacity would give −1. The value at 50 K hangs on few modes, and is the least sure.

With the heat capacity C, the mean conductivity gives the diffusivity κ/C, which sets how fast a change of temperature spreads, and the effusivity √(κC), which sets how much heat a surface takes up.

| T (K) | κ (W/(m K)) | C (MJ/(m³ K)) | Diffusivity (mm²/s) | Effusivity (W √s/(m² K)) |
| --- | --- | --- | --- | --- |
| 100 | 2.64 | 1.03 | 2.56 | 1650 |
| 300 | 1.23 | 2.15 | 0.571 | 1630 |
| 600 | 0.989 | 2.71 | 0.365 | 1640 |

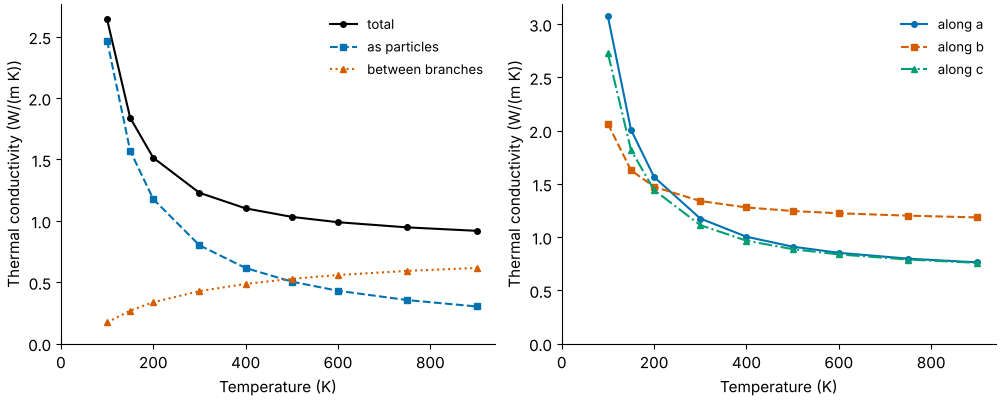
The lattice's thermal conductivity of S2, from the first run (on a mesh, with Lorentzian lines), as the mean over directions with its two parts (left), and in total along the conventional cell's axes (right).

### Which phonons carry it

| Frequency (THz) | Particle conductivity at 300 K (mW/(m K)) |
| --- | --- |
| 0.00 to 2.13 | 413.6 |
| 2.13 to 4.26 | 216.3 |
| 4.26 to 6.39 | 65.6 |
| 6.39 to 8.52 | 10.7 |
| 8.52 to 10.66 | 13.5 |
| 10.66 to 12.79 | 22.6 |
| 12.79 to 14.92 | 48.1 |
| 14.92 to 17.05 | 1.3 |
| 17.05 to 19.18 | 0.2 |
| 19.18 to 21.31 | 1.8 |
| 21.31 to 23.44 | 3.1 |
| 23.44 to 25.57 | 0.0 |
| 25.57 to 27.71 | 0.1 |
| 27.71 to 29.84 | 0.1 |
| 29.84 to 31.97 | 0.0 |
| 31.97 to 34.10 | 0.0 |
| 34.10 to 36.23 | 0.9 |
| 36.23 to 38.36 | 0.6 |
| 38.36 to 40.49 | 0.6 |
| 40.49 to 42.62 | 1.9 |

| Mean free path up to (nm) | Share of the particle conductivity |
| --- | --- |
| 0.24 | 1.1% |
| 0.48 | 5.1% |
| 0.96 | 15.4% |
| 1.9 | 32.8% |
| 3.9 | 47.4% |
| 7.7 | 59.5% |
| 15 | 70.2% |
| 31 | 83.3% |

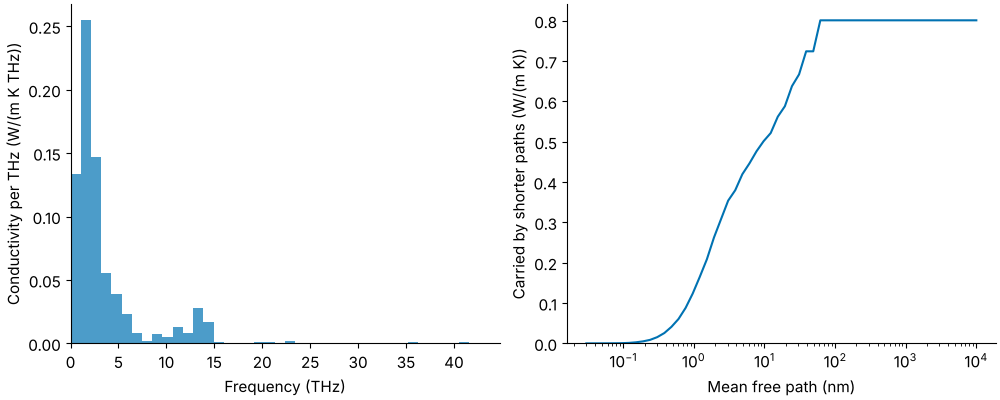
Which phonons of S2 carry the particle part of the conductivity at 300 K, by frequency (left) and accumulated over mean free path (right). Half of it comes from under 2.0 THz, and half from paths shorter than 4.2 nm.

Walls a distance L apart add a rate of about v/L to each mode. This is the mean conductivity with them, taking the terms between branches as unchanged, beside that of an isotopically pure crystal.

| T (K) | Large crystal | L = 10 nm | L = 30 nm | L = 100 nm | L = 1,000 nm | No isotopes |
| --- | --- | --- | --- | --- | --- | --- |
| 100 | 2.64 | 0.969 | 1.41 | 1.91 | 2.50 | 2.66 |
| 300 | 1.23 | 0.919 | 1.05 | 1.15 | 1.22 | 1.28 |
| 600 | 0.989 | 0.878 | 0.932 | 0.967 | 0.986 | unbounded in this theory |

### Convergence

At 300 K, as means over directions in W/(m K):

| Run | Wave vectors | Range of the constants (Å) | As particles | Between branches | Total |
| --- | --- | --- | --- | --- | --- |
| Main | 224 | 5.52 | 0.801 | 0.427 | 1.228 |
| Coarser mesh | 100 | 5.52 | 0.662 | 0.432 | 1.094 |
| Coarser mesh and shorter range | 100 | 4.53 | 0.667 | 0.432 | 1.099 |

The bar below also uses the test against r²SCAN+rVV10 that was made for the thermal expansion, in which the potential's harmonic forces were 1.02 times DFT's, and its anharmonic ones 1.03 times.

The runs' differences give an error bar on the mean at 300 K. Where the finer mesh gives more, what a mesh misses is taken to go as its spacing. The particle part goes as the harmonic constants to the power 3.5, over the square of the cubic ones, and the coherence roughly as the root of the harmonic ones. Scaling each set to match DFT's forces gives the last two rows.

| Source | Arithmetic | Change (W/(m K)) |
| --- | --- | --- |
| Mesh, carried on to an endless one | (1.228 − 1.094)/(∛(224/100) − 1) | 0.434 |
| Range of the constants | 1.099 − 1.094 | 0.005 |
| The potential against DFT, in the particle part | 0.801 × (1.03²/1.02^3.5 − 1) | −0.008 |
| The potential against DFT, in the coherence | 0.427 × (1/√1.02 − 1) | −0.004 |

The root of the sum of their squares is 0.434 W/(m K).

A finite mesh misses the longest sound waves, and relaxation times treat collisions that keep the crystal momentum as if they resisted the flow. Both tend to make the value too low, and leaving out four-phonon scattering and defects makes it too high.

## The polymorph's values

At 300 K the mean is 1.2 ± 0.4 W/(m K). That bar is the mean's alone, and covers the mesh and the range of the third-order constants, and the potential's difference from DFT. It doesn't cover the harmonic supercell's size, four-phonon scattering, the shift of frequencies with temperature or defects, which may matter more.

At 300 K S2 conducts 1.17, 1.34 and 1.11 W/(m K) along its conventional axes a, b and c. Half of its particle part comes from mean free paths under 4.2 nm, and grains of 30 nm would bring the mean down to 1.05 W/(m K).

A screw axis or glide plane pairs bands on the zone's faces. Where the mesh has points there, their heat can be counted as coherence, so that share may be too high and the particle part too low. The total is hardly affected, but the figures for grains and free paths rest on the particle part. In S2 a coarser mesh changes the value at 300 K by −11%, so it isn't converged to better than that. The potential has no spins, so magnetic order, its heat capacity and its coupling to the lattice are left out. For K in S2 44% of the rms force isn't harmonic at 600 K, so that element's motion is rough from there. No separate long-range electric term is added to the phonons, so the splitting of longitudinal from transverse optical modes is missing at Γ and rough near it. The values are for a perfect crystal, and assume that the phase survives at each temperature.




Further known sources of error: the mesh of k-points or wave vectors.